# Absorption with the atoms in motion: K4TlSb6AuO18, polymorph F1

The nominal charges in K4TlSb6AuO18 are K +1, Tl +1, Sb +5, Au +1 and O -2.

## Absorption with the atoms in motion, of K4TlSb6AuO18 in polymorph F1

Structure: F1-14 (P1), 60 atoms, which stands for 64% of the polymorph's weight at 300 K; these results are for that ordering alone

Displacing a supercell's atoms lets light drive transitions that the static crystal forbids, by momentum or by symmetry, and it shifts and smears the allowed ones. So the independent-particle spectrum of the main supercell of 120 atoms, from the calculation of the gap against temperature, is compared at rest and as displaced for 300 K. Each is VASP's, in r²SCAN+rVV10 at the held density, on a 4×3×2 mesh of 12 distinct wave vectors, with Gaussians of 0.1 eV. It is used up to 6.50 eV, within which the empty bands cover every transition. The density comes from one wave vector and the mesh need not have the crystal's symmetry, so directions that should be alike can differ a little.

### At rest

The least gap on the mesh is 2.5030 eV. VASP printed these diagonal components:

```
  frequency dependent IMAGINARY DIELECTRIC FUNCTION (independent particle, no local field effects) density-density
     E(ev)      X         Y         Z
    2.000000    0.000000    0.000000    0.000000
    2.100000    0.000000    0.000000    0.000000
    2.200000    0.000000    0.000000    0.000000
    2.300000    0.000030    0.000028    0.000065
    2.400000    0.002016    0.001928    0.006392
    2.500000    0.019437    0.019498    0.089327
    2.600000    0.028268    0.030326    0.176646
    2.700000    0.021616    0.035789    0.076904
    2.800000    0.062481    0.124721    0.247601
    2.900000    0.100318    0.243238    0.567085
    3.000000    0.132275    0.361479    0.499108
    3.100000    0.155087    0.333473    0.573348
    3.200000    0.189748    0.407218    0.830015
    3.300000    0.181378    0.387578    0.681966
    3.400000    0.408460    0.470737    0.805194
    3.500000    0.577327    0.507991    0.702802
    3.600000    0.784357    0.777097    0.615573
    3.700000    0.948722    0.917637    0.789452
    3.800000    0.754233    0.683251    0.765926
    3.900000    1.042125    0.813534    0.686103
    4.000000    1.664813    0.981082    0.630290
    4.100000    2.266151    1.078642    0.634611
    4.200000    2.475901    1.190437    0.632682
    4.300000    3.167365    1.716973    0.650135
    4.400000    3.155450    2.272707    0.746681
    4.500000    3.193258    2.424743    0.797163
    4.600000    2.811848    2.196139    0.852271
    4.700000    2.563298    2.485354    0.839897
    4.800000    2.730693    2.414229    0.903003
    4.900000    2.606687    2.480502    1.128528
    5.000000    2.535412    2.590915    1.539930
    5.100000    2.626726    2.617506    1.856374
    5.200000    2.498858    2.702505    2.011983
    5.300000    2.474652    2.624289    2.427270
    5.400000    2.632136    2.711730    2.845817
    5.500000    2.658297    2.821519    3.201637
    5.600000    2.696995    2.749683    3.362176
    5.700000    2.576020    2.458920    3.428015
    5.800000    2.174750    2.192205    3.338492
    5.900000    1.987441    1.980368    3.324312
    6.000000    2.056238    1.994102    3.310788
    6.100000    1.806939    1.952300    3.133739
    6.200000    1.550489    2.000511    3.077748
    6.300000    1.433096    2.039415    2.927384
    6.400000    1.388514    2.039490    2.647601
    6.500000    1.405749    1.962635    2.549000
```

### At 300 K, pattern 1, forward

The least gap on the mesh is 2.3614 eV. VASP printed these diagonal components:

```
  frequency dependent IMAGINARY DIELECTRIC FUNCTION (independent particle, no local field effects) density-density
     E(ev)      X         Y         Z
    2.000000    0.000000    0.000000    0.000000
    2.100000    0.000004    0.000005    0.000009
    2.200000    0.000406    0.000535    0.001188
    2.300000    0.007507    0.009098    0.025789
    2.400000    0.027222    0.031050    0.094680
    2.500000    0.030846    0.055594    0.081850
    2.600000    0.039539    0.147742    0.058918
    2.700000    0.057568    0.161949    0.087661
    2.800000    0.065330    0.149824    0.173025
    2.900000    0.102416    0.241193    0.380348
    3.000000    0.146055    0.296355    0.570168
    3.100000    0.156935    0.356744    0.545643
    3.200000    0.191034    0.414272    0.539692
    3.300000    0.258536    0.483545    0.560564
    3.400000    0.367777    0.696723    0.666409
    3.500000    0.522677    1.030462    0.709612
    3.600000    0.708914    1.043739    0.697957
    3.700000    0.868653    0.925671    0.802448
    3.800000    1.030312    0.955774    0.820454
    3.900000    1.320534    1.082187    0.764456
    4.000000    2.009937    1.376782    0.831781
    4.100000    2.348733    1.472075    0.853387
    4.200000    2.769600    1.644092    0.819794
    4.300000    3.432434    1.942016    0.876532
    4.400000    3.080283    2.108913    0.959681
    4.500000    2.818700    2.226857    1.128900
    4.600000    2.918747    2.322775    1.267092
    4.700000    2.779866    2.281763    1.354774
    4.800000    2.931580    2.240511    1.448881
    4.900000    2.881509    2.425472    1.638921
    5.000000    2.566871    2.639146    1.838607
    5.100000    2.418321    2.807896    2.058086
    5.200000    2.515426    2.726485    2.406545
    5.300000    2.569798    2.499545    2.587063
    5.400000    2.474775    2.449217    2.743403
    5.500000    2.407844    2.536145    3.105566
    5.600000    2.412173    2.499822    3.280383
    5.700000    2.332645    2.524438    3.226171
    5.800000    2.067794    2.193761    3.208715
    5.900000    1.857894    1.948062    3.303817
    6.000000    1.811715    1.849214    3.177730
    6.100000    1.745029    1.863411    2.927429
    6.200000    1.653150    1.990972    2.711602
    6.300000    1.447492    2.006962    2.663247
    6.400000    1.385352    1.960735    2.673620
    6.500000    1.450860    1.839617    2.652982
```

### At 300 K, pattern 1, reversed

The least gap on the mesh is 2.1895 eV. VASP printed these diagonal components:

```
  frequency dependent IMAGINARY DIELECTRIC FUNCTION (independent particle, no local field effects) density-density
     E(ev)      X         Y         Z
    2.000000    0.000030    0.000035    0.000386
    2.100000    0.000975    0.000807    0.009678
    2.200000    0.005948    0.003326    0.041997
    2.300000    0.021088    0.012280    0.111439
    2.400000    0.047967    0.037015    0.256403
    2.500000    0.076946    0.063272    0.469709
    2.600000    0.194241    0.187634    0.893418
    2.700000    0.262270    0.323036    0.781934
    2.800000    0.269974    0.420319    0.781691
    2.900000    0.344449    0.570417    1.028713
    3.000000    0.340336    0.417295    0.976893
    3.100000    0.569004    0.314907    0.840017
    3.200000    0.625937    0.321740    0.719346
    3.300000    0.537553    0.433193    0.587479
    3.400000    0.668463    0.507785    0.695874
    3.500000    0.840009    0.586947    0.715204
    3.600000    1.173992    0.705832    0.651415
    3.700000    1.398261    0.877341    0.691473
    3.800000    1.515166    1.053563    0.618129
    3.900000    1.572822    1.084830    0.582182
    4.000000    2.066606    1.048147    0.579563
    4.100000    2.584510    1.236846    0.583878
    4.200000    2.783447    1.779092    0.606615
    4.300000    2.624335    2.026906    0.635490
    4.400000    2.596114    2.204828    0.773034
    4.500000    2.469583    2.442522    0.938794
    4.600000    2.528509    2.745663    1.054632
    4.700000    2.584455    2.491126    1.180697
    4.800000    2.687296    2.367779    1.316211
    4.900000    2.692565    2.526890    1.557525
    5.000000    2.744181    2.646179    1.838376
    5.100000    2.861040    2.600109    2.094037
    5.200000    2.547747    2.750191    2.447237
    5.300000    2.413926    2.644094    2.720267
    5.400000    2.379736    2.518408    2.887736
    5.500000    2.368234    2.410159    2.922954
    5.600000    2.476232    2.233541    2.904096
    5.700000    2.504279    2.259569    2.956315
    5.800000    2.327141    2.235911    3.021051
    5.900000    2.115623    2.204603    3.075073
    6.000000    1.811152    2.088364    2.932840
    6.100000    1.684965    1.942050    2.851954
    6.200000    1.713245    2.007073    2.941701
    6.300000    1.688365    2.050876    2.992274
    6.400000    1.682770    1.966963    2.744118
    6.500000    1.570544    1.879459    2.519936
```

### At 300 K, pattern 2, forward

The least gap on the mesh is 2.2882 eV. VASP printed these diagonal components:

```
  frequency dependent IMAGINARY DIELECTRIC FUNCTION (independent particle, no local field effects) density-density
     E(ev)      X         Y         Z
    2.000000    0.000001    0.000001    0.000002
    2.100000    0.000166    0.000196    0.000434
    2.200000    0.003937    0.004094    0.013323
    2.300000    0.018667    0.018484    0.066354
    2.400000    0.041622    0.045805    0.103227
    2.500000    0.049359    0.062263    0.110179
    2.600000    0.066591    0.085070    0.168459
    2.700000    0.096914    0.131931    0.435387
    2.800000    0.156513    0.180834    0.505801
    2.900000    0.150583    0.199268    0.321891
    3.000000    0.183855    0.326640    0.583960
    3.100000    0.253708    0.303627    0.784396
    3.200000    0.340832    0.360538    0.598101
    3.300000    0.471236    0.500338    0.762241
    3.400000    0.557838    0.480861    0.833101
    3.500000    0.602667    0.530913    0.669024
    3.600000    0.794510    0.802617    0.739942
    3.700000    1.029261    0.896214    0.818174
    3.800000    1.341447    0.997724    0.786510
    3.900000    1.357647    1.096277    0.748644
    4.000000    1.593570    1.220763    0.692591
    4.100000    2.065013    1.340112    0.710710
    4.200000    2.309729    1.579059    0.799266
    4.300000    2.610694    1.929425    0.813953
    4.400000    2.774929    2.250907    0.827359
    4.500000    2.786265    2.637639    0.891299
    4.600000    2.633904    2.737612    0.981153
    4.700000    2.513111    2.726389    1.147516
    4.800000    2.602023    2.619010    1.332394
    4.900000    2.912621    2.502409    1.517850
    5.000000    3.023133    2.467566    1.735838
    5.100000    2.790651    2.479224    2.055029
    5.200000    2.783596    2.611520    2.342115
    5.300000    2.807327    2.676236    2.536282
    5.400000    2.753674    2.565369    2.850375
    5.500000    2.680716    2.409049    3.040631
    5.600000    2.517349    2.303108    3.006801
    5.700000    2.497700    2.430025    3.135135
    5.800000    2.400041    2.446321    3.295136
    5.900000    2.045405    2.110831    3.172712
    6.000000    1.967228    1.938777    2.874454
    6.100000    1.858170    1.949714    2.647583
    6.200000    1.732463    1.932747    2.694104
    6.300000    1.542208    1.882308    2.683457
    6.400000    1.439266    1.853757    2.663275
    6.500000    1.449454    1.839084    2.763545
```

### At 300 K, pattern 2, reversed

The least gap on the mesh is 2.2171 eV. VASP printed these diagonal components:

```
  frequency dependent IMAGINARY DIELECTRIC FUNCTION (independent particle, no local field effects) density-density
     E(ev)      X         Y         Z
    2.000000    0.000057    0.000032    0.000324
    2.100000    0.001904    0.001073    0.011382
    2.200000    0.008962    0.005703    0.059384
    2.300000    0.011750    0.016454    0.120175
    2.400000    0.038616    0.045088    0.223450
    2.500000    0.061896    0.088249    0.155624
    2.600000    0.085750    0.237043    0.266955
    2.700000    0.172234    0.326501    0.633416
    2.800000    0.180113    0.337733    0.481734
    2.900000    0.262922    0.443330    0.548493
    3.000000    0.290614    0.417524    0.744848
    3.100000    0.356030    0.447247    0.801857
    3.200000    0.530222    0.539047    0.791640
    3.300000    0.648937    0.678497    0.643005
    3.400000    0.826564    0.677907    0.603549
    3.500000    0.909694    0.612486    0.547468
    3.600000    0.846939    0.569448    0.561334
    3.700000    1.159429    0.774382    0.670845
    3.800000    1.524167    0.978564    0.702843
    3.900000    1.687346    1.107405    0.663560
    4.000000    2.154707    1.165305    0.681417
    4.100000    2.905967    1.250142    0.753630
    4.200000    3.045386    1.460053    0.785973
    4.300000    2.629204    1.989733    0.794892
    4.400000    2.394728    2.403030    0.923896
    4.500000    2.518035    2.372965    1.065664
    4.600000    2.531085    2.446089    1.223323
    4.700000    2.404053    2.317320    1.445539
    4.800000    2.565447    2.297685    1.627425
    4.900000    2.800631    2.377247    1.787396
    5.000000    2.726507    2.483029    2.068210
    5.100000    2.562248    2.746800    2.332177
    5.200000    2.418954    2.770916    2.547382
    5.300000    2.352186    2.708028    2.754802
    5.400000    2.337816    2.512095    2.828367
    5.500000    2.378283    2.417101    2.979941
    5.600000    2.344176    2.499213    3.018035
    5.700000    2.285976    2.328499    3.078774
    5.800000    2.360734    2.096834    3.255715
    5.900000    2.108218    1.942296    3.306505
    6.000000    1.874690    1.961739    3.154425
    6.100000    1.771836    2.100488    2.948641
    6.200000    1.715716    2.090002    2.732646
    6.300000    1.637714    2.050850    2.601428
    6.400000    1.606753    2.008625    2.476256
    6.500000    1.581631    1.896002    2.421242
```

### The onset and the weight

VASP's data file has the same curves more finely. Averaged over the three directions, over steps of 0.02 eV, and over each pair of arrangements, they are:

```
E (eV), at rest, pattern 1, pattern 2
2.00 0.0000 0.0001 0.0001
2.02 0.0000 0.0002 0.0002
2.04 0.0000 0.0004 0.0004
2.06 0.0000 0.0007 0.0008
2.08 0.0000 0.0012 0.0015
2.10 0.0000 0.0019 0.0026
2.12 0.0000 0.0029 0.0042
2.14 0.0000 0.0042 0.0064
2.16 0.0000 0.0056 0.0091
2.18 0.0000 0.0072 0.0123
2.20 0.0000 0.0089 0.0159
2.22 0.0000 0.0110 0.0198
2.24 0.0000 0.0139 0.0242
2.26 0.0000 0.0179 0.0291
2.28 0.0000 0.0237 0.0350
2.30 0.0000 0.0313 0.0421
2.32 0.0001 0.0408 0.0502
2.34 0.0003 0.0514 0.0592
2.36 0.0008 0.0624 0.0682
2.38 0.0017 0.0729 0.0764
2.40 0.0035 0.0823 0.0828
2.42 0.0068 0.0905 0.0869
2.44 0.0120 0.0980 0.0886
2.46 0.0198 0.1061 0.0885
2.48 0.0302 0.1162 0.0878
2.50 0.0428 0.1300 0.0881
2.52 0.0561 0.1485 0.0910
2.54 0.0682 0.1720 0.0980
2.56 0.0768 0.1991 0.1102
2.58 0.0803 0.2273 0.1282
2.60 0.0781 0.2532 0.1520
2.62 0.0710 0.2734 0.1806
2.64 0.0614 0.2855 0.2124
2.66 0.0520 0.2892 0.2448
2.68 0.0458 0.2859 0.2747
2.70 0.0452 0.2791 0.2989
2.72 0.0517 0.2727 0.3150
2.74 0.0657 0.2707 0.3222
2.76 0.0868 0.2757 0.3215
2.78 0.1138 0.2891 0.3153
2.80 0.1451 0.3104 0.3072
2.82 0.1789 0.3377 0.3006
2.84 0.2133 0.3679 0.2980
2.86 0.2466 0.3977 0.3006
2.88 0.2770 0.4238 0.3086
2.90 0.3032 0.4441 0.3213
2.92 0.3234 0.4575 0.3380
2.94 0.3365 0.4641 0.3578
2.96 0.3415 0.4651 0.3795
2.98 0.3389 0.4624 0.4022
3.00 0.3309 0.4579 0.4244
3.02 0.3212 0.4537 0.4448
3.04 0.3149 0.4517 0.4619
3.06 0.3168 0.4528 0.4753
3.08 0.3300 0.4573 0.4847
3.10 0.3545 0.4639 0.4910
3.12 0.3868 0.4708 0.4956
3.14 0.4210 0.4758 0.5000
3.16 0.4504 0.4772 0.5059
3.18 0.4693 0.4744 0.5147
3.20 0.4748 0.4686 0.5269
3.22 0.4679 0.4621 0.5426
3.24 0.4525 0.4577 0.5608
3.26 0.4349 0.4579 0.5803
3.28 0.4214 0.4643 0.5995
3.30 0.4178 0.4772 0.6172
3.32 0.4273 0.4956 0.6327
3.34 0.4502 0.5183 0.6453
3.36 0.4839 0.5440 0.6548
3.38 0.5231 0.5716 0.6608
3.40 0.5610 0.6005 0.6631
3.42 0.5910 0.6299 0.6619
3.44 0.6086 0.6589 0.6581
3.46 0.6128 0.6863 0.6529
3.48 0.6065 0.7115 0.6481
3.50 0.5963 0.7340 0.6457
3.52 0.5908 0.7544 0.6476
3.54 0.5980 0.7734 0.6556
3.56 0.6234 0.7921 0.6704
3.58 0.6676 0.8110 0.6921
3.60 0.7260 0.8303 0.7194
3.62 0.7889 0.8500 0.7504
3.64 0.8446 0.8698 0.7837
3.66 0.8821 0.8894 0.8183
3.68 0.8953 0.9087 0.8542
3.70 0.8841 0.9273 0.8915
3.72 0.8547 0.9450 0.9297
3.74 0.8165 0.9615 0.9674
3.76 0.7795 0.9763 1.0023
3.78 0.7510 0.9888 1.0319
3.80 0.7354 0.9988 1.0548
3.82 0.7339 1.0069 1.0710
3.84 0.7461 1.0148 1.0820
3.86 0.7706 1.0255 1.0905
3.88 0.8053 1.0424 1.0992
3.90 0.8475 1.0685 1.1104
3.92 0.8945 1.1053 1.1259
3.94 0.9436 1.1520 1.1469
3.96 0.9930 1.2059 1.1744
3.98 1.0423 1.2629 1.2094
4.00 1.0921 1.3185 1.2518
4.02 1.1429 1.3691 1.3007
4.04 1.1941 1.4128 1.3536
4.06 1.2437 1.4498 1.4072
4.08 1.2887 1.4822 1.4581
4.10 1.3259 1.5134 1.5039
4.12 1.3534 1.5471 1.5437
4.14 1.3724 1.5860 1.5781
4.16 1.3871 1.6312 1.6085
4.18 1.4048 1.6813 1.6364
4.20 1.4342 1.7337 1.6632
4.22 1.4828 1.7844 1.6897
4.24 1.5539 1.8302 1.7161
4.26 1.6445 1.8689 1.7424
4.28 1.7455 1.8996 1.7687
4.30 1.8438 1.9225 1.7946
4.32 1.9270 1.9385 1.8206
4.34 1.9874 1.9485 1.8468
4.36 2.0247 1.9535 1.8736
4.38 2.0451 1.9547 1.9011
4.40 2.0584 1.9538 1.9291
4.42 2.0731 1.9534 1.9569
4.44 2.0929 1.9563 1.9835
4.46 2.1153 1.9649 2.0075
4.48 2.1328 1.9810 2.0282
4.50 2.1372 2.0046 2.0451
4.52 2.1228 2.0341 2.0585
4.54 2.0896 2.0664 2.0692
4.56 2.0438 2.0972 2.0781
4.58 1.9953 2.1225 2.0859
4.60 1.9544 2.1389 2.0921
4.62 1.9288 2.1453 2.0960
4.64 1.9208 2.1425 2.0971
4.66 1.9278 2.1333 2.0958
4.68 1.9439 2.1218 2.0935
4.70 1.9627 2.1125 2.0926
4.72 1.9795 2.1088 2.0959
4.74 1.9924 2.1127 2.1055
4.76 2.0018 2.1246 2.1223
4.78 2.0092 2.1429 2.1458
4.80 2.0160 2.1655 2.1741
4.82 2.0233 2.1901 2.2051
4.84 2.0316 2.2151 2.2362
4.86 2.0419 2.2396 2.2656
4.88 2.0551 2.2637 2.2923
4.90 2.0722 2.2871 2.3162
4.92 2.0940 2.3094 2.3379
4.94 2.1205 2.3300 2.3582
4.96 2.1513 2.3483 2.3780
4.98 2.1856 2.3643 2.3977
5.00 2.2221 2.3789 2.4173
5.02 2.2593 2.3936 2.4363
5.04 2.2948 2.4099 2.4537
5.06 2.3259 2.4288 2.4690
5.08 2.3501 2.4502 2.4822
5.10 2.3664 2.4733 2.4944
5.12 2.3759 2.4965 2.5071
5.14 2.3814 2.5183 2.5218
5.16 2.3863 2.5375 2.5392
5.18 2.3936 2.5533 2.5587
5.20 2.4047 2.5654 2.5790
5.22 2.4194 2.5735 2.5982
5.24 2.4371 2.5778 2.6146
5.26 2.4574 2.5786 2.6269
5.28 2.4809 2.5765 2.6349
5.30 2.5092 2.5724 2.6390
5.32 2.5435 2.5677 2.6402
5.34 2.5844 2.5642 2.6400
5.36 2.6311 2.5637 2.6396
5.38 2.6806 2.5675 2.6399
5.40 2.7296 2.5758 2.6414
5.42 2.7748 2.5874 2.6437
5.44 2.8138 2.6002 2.6466
5.46 2.8461 2.6119 2.6492
5.48 2.8723 2.6204 2.6509
5.50 2.8936 2.6250 2.6508
5.52 2.9110 2.6263 2.6484
5.54 2.9248 2.6261 2.6431
5.56 2.9343 2.6265 2.6351
5.58 2.9384 2.6292 2.6252
5.60 2.9358 2.6345 2.6149
5.62 2.9259 2.6413 2.6065
5.64 2.9088 2.6474 2.6024
5.66 2.8851 2.6496 2.6043
5.68 2.8556 2.6454 2.6126
5.70 2.8206 2.6334 2.6262
5.72 2.7800 2.6140 2.6419
5.74 2.7333 2.5891 2.6556
5.76 2.6809 2.5616 2.6623
5.78 2.6249 2.5342 2.6583
5.80 2.5688 2.5093 2.6417
5.82 2.5174 2.4877 2.6130
5.84 2.4755 2.4692 2.5752
5.86 2.4469 2.4524 2.5324
5.88 2.4326 2.4357 2.4889
5.90 2.4313 2.4173 2.4479
5.92 2.4389 2.3958 2.4109
5.94 2.4501 2.3705 2.3780
5.96 2.4590 2.3418 2.3482
5.98 2.4610 2.3106 2.3207
6.00 2.4530 2.2786 2.2954
6.02 2.4342 2.2478 2.2725
6.04 2.4059 2.2201 2.2527
6.06 2.3710 2.1973 2.2364
6.08 2.3337 2.1803 2.2234
6.10 2.2980 2.1695 2.2128
6.12 2.2674 2.1642 2.2030
6.14 2.2439 2.1632 2.1926
6.16 2.2277 2.1650 2.1803
6.18 2.2171 2.1676 2.1659
6.20 2.2096 2.1695 2.1495
6.22 2.2018 2.1694 2.1321
6.24 2.1912 2.1667 2.1144
6.26 2.1761 2.1610 2.0973
6.28 2.1564 2.1524 2.0812
6.30 2.1332 2.1414 2.0664
6.32 2.1086 2.1285 2.0529
6.34 2.0847 2.1144 2.0405
6.36 2.0626 2.0995 2.0289
6.38 2.0429 2.0843 2.0180
6.40 2.0253 2.0689 2.0081
6.42 2.0094 2.0535 1.9997
6.44 1.9955 2.0377 1.9937
6.46 1.9841 2.0212 1.9907
6.48 1.9763 2.0039 1.9904
```

Each is summed from zero, a row standing for 0.01 eV on either side, and the table gives the photon energy by which the area reaches each value. Areas are used since the mesh leaves spikes in the curve itself.

| Area under ε₂ from zero (eV) | Reached at rest by (eV) | At 300 K, pattern 1 (eV) | At 300 K, pattern 2 (eV) | Shift (meV) |
| --- | --- | --- | --- | --- |
| 0.01 | 2.616 | 2.423 | 2.400 | −205 ± 12 |
| 0.03 | 2.840 | 2.570 | 2.602 | −254 ± 16 |
| 0.1 | 3.066 | 2.821 | 2.853 | −229 ± 16 |
| 0.3 | 3.490 | 3.265 | 3.291 | −212 ± 13 |
| 1 | 4.223 | 4.057 | 4.070 | −159 ± 6 |
| 3 | 5.191 | 5.046 | 5.061 | −137 ± 7 |

The area in each window, in eV, shows how the motion changes the absorption there.

| Window (eV) | At rest | At 300 K |
| --- | --- | --- |
| 2.0 to 2.5 | 0.0019 | 0.0185 ± 0.0002 |
| 2.5 to 3.0 | 0.0769 | 0.1458 ± 0.0131 |
| 3.0 to 3.5 | 0.2272 | 0.2719 ± 0.0124 |
| 3.5 to 4.0 | 0.4012 | 0.4772 ± 0.0066 |
| 4.0 to 4.5 | 0.8298 | 0.8674 ± 0.0122 |
| 4.5 to 5.0 | 1.0169 | 1.0903 ± 0.0001 |
| 5.0 to 5.5 | 1.2575 | 1.2795 ± 0.0101 |
| 5.5 to 6.0 | 1.3443 | 1.2737 ± 0.0077 |
| 6.0 to 6.5 | 1.0479 | 1.0224 ± 0.0053 |

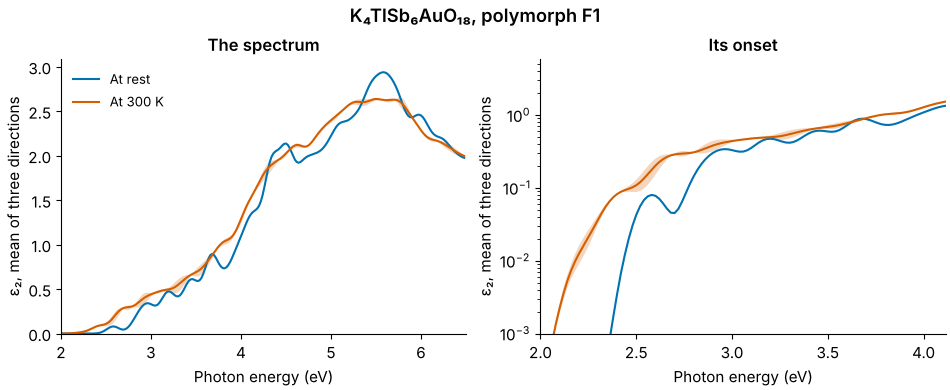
The imaginary part of the permittivity in a supercell of 120 atoms, at rest and displaced as at 300 K, on a linear and a logarithmic scale. The shading spans the two pairs of arrangements. Both curves have the same Gaussian smearing of 0.1 eV.

### Limits

The mesh's least gap at rest is 2.50 eV, against 2.39 eV at the wave vectors where the gap's shift is followed. A mesh this coarse can leave false peaks in either curve, and no finer one was tried.

The smallest areas can follow the smearing's tail and each arrangement's outermost levels, whose least gaps on the mesh are 2.36, 2.19, 2.29 and 2.22 eV. Those depend on the supercell's size, so these shifts aren't the gap's.

Electrons and holes don't interact, the gap is that of r²SCAN+rVV10, and spin–orbit coupling, thermal expansion and polar waves longer than the supercell are left out.

The bars are half the difference between two pairs of arrangements, and at least one in the last digit. They cover sampling alone, and two pairs can agree by chance.

The displacements are those of PET-MAD's harmonic phonons, and DFT's restoring work on them is 1.01 times the harmonic one.

### Wall time and hardware

VASP, r²SCAN+rVV10, self-consistent density and optical spectrum of a supercell of 120 atoms: a median of 166 min of wall time each (139 to 194 over 5 runs, to the nearest minute), on 60 virtual x86-64 CPUs of shared hosts, with one rank on each or on every other one
